# Photoelasticity: TbPrHf2F14, polymorph S42

The nominal charges in TbPrHf2F14 are Tb +3, Pr +3, Hf +4 and F -1.

The modes are from r²SCAN+rVV10, and the response to a field from r²SCAN, in our DFT code. The log of the vibrations tells of the 4f electrons.

A strain changes the refractive indices. The photoelastic tensor p is the slope of the inverse of ε∞ against the strain.

The relaxed cell was strained in each of the six ways, in both senses, with the atoms held at their fractional places. The stress in GPa, positive in tension, and the forces in eV/Å are from r²SCAN+rVV10 on a mesh of 6×3×3 k-points. ε∞ is from r²SCAN on a mesh of 4×2×2. Shears are engineering strains, and tensors are listed as xx, yy, zz, yz, xz and xy. Our DFT code returned:

```
strain xx +1%
stress 2.2970 0.9989 1.3248 0.0000 0.3530 0.0000
ε∞ 2.550868 2.492849 2.544189 0.000000 -0.035841 0.000000
F1 -0.06180 0.04321 -0.03583
F2 0.09423 0.01823 -0.01696
F3 0.11889 -0.03736 0.03635
F4 -0.09823 0.04006 -0.03875
F5 0.09823 0.04006 0.03875
F6 -0.01289 -0.02688 -0.02600
F7 -0.02595 0.01044 -0.04433
F8 -0.05880 -0.04653 0.01928
F9 -0.07669 -0.07068 -0.06403
F10 0.07669 -0.07068 0.06403
F11 -0.00761 -0.01332 -0.04513
F12 0.00761 -0.01332 0.04513
F13 0.06180 0.04321 0.03583
F14 -0.09422 0.01823 0.01696
F15 -0.11527 -0.02491 0.02182
F16 0.05180 -0.04120 0.03330
F17 0.01289 -0.02688 0.02600
F18 -0.02090 0.02744 -0.02450
F19 0.02089 0.02744 0.02450
F20 -0.11889 -0.03736 -0.03635
F21 0.06913 0.05293 -0.01373
F22 -0.06913 0.05293 0.01373
F23 -0.06278 0.06501 -0.06915
F24 0.06278 0.06501 0.06915
F25 0.05881 -0.04653 -0.01928
F26 0.02596 0.01044 0.04432
F27 0.11527 -0.02491 -0.02182
F28 -0.05180 -0.04120 -0.03330
Pr1 0.04983 0.01583 -0.04871
Pr2 -0.04983 0.01583 0.04872
Tb1 0.05995 -0.00474 -0.04488
Tb2 -0.05995 -0.00475 0.04488
Hf1 0.02191 -0.00342 -0.07839
Hf2 -0.02191 -0.00342 0.07840
Hf3 0.04709 -0.00411 -0.06698
Hf4 -0.04709 -0.00411 0.06698

strain xx -1%
stress -2.4492 -1.0794 -1.4168 0.0000 -0.3798 0.0000
ε∞ 2.551887 2.503948 2.558554 0.000000 -0.036291 0.000000
F1 0.06510 -0.04461 0.03574
F2 -0.10331 -0.01990 0.02234
F3 -0.12679 0.04180 -0.04026
F4 0.10378 -0.04445 0.04266
F5 -0.10379 -0.04444 -0.04266
F6 0.01136 0.02438 0.02406
F7 0.03066 -0.00850 0.04275
F8 0.06137 0.05044 -0.02121
F9 0.08003 0.07616 0.06869
F10 -0.08003 0.07616 -0.06869
F11 0.01129 0.01110 0.04305
F12 -0.01130 0.01110 -0.04305
F13 -0.06510 -0.04461 -0.03574
F14 0.10331 -0.01990 -0.02234
F15 0.12329 0.02599 -0.02592
F16 -0.05141 0.04279 -0.03488
F17 -0.01136 0.02438 -0.02406
F18 0.02155 -0.02303 0.02063
F19 -0.02156 -0.02304 -0.02063
F20 0.12680 0.04180 0.04026
F21 -0.07279 -0.05733 0.01585
F22 0.07278 -0.05733 -0.01584
F23 0.06066 -0.07108 0.07144
F24 -0.06065 -0.07108 -0.07144
F25 -0.06137 0.05043 0.02121
F26 -0.03066 -0.00850 -0.04275
F27 -0.12329 0.02599 0.02592
F28 0.05141 0.04279 0.03488
Pr1 -0.05219 -0.01714 0.05100
Pr2 0.05220 -0.01715 -0.05100
Tb1 -0.06274 0.00665 0.04052
Tb2 0.06275 0.00664 -0.04052
Hf1 -0.01238 0.00270 0.07819
Hf2 0.01238 0.00271 -0.07818
Hf3 -0.04852 0.00403 0.06989
Hf4 0.04852 0.00403 -0.06989

strain yy +1%
stress 1.0032 1.9207 1.1012 0.0000 -0.2138 0.0000
ε∞ 2.544033 2.494309 2.544660 0.000000 -0.037311 0.000000
F1 -0.01495 0.16663 -0.04534
F2 0.05852 0.02065 -0.02810
F3 0.06187 -0.03694 -0.01063
F4 -0.06402 0.03909 0.01054
F5 0.06403 0.03909 -0.01054
F6 0.01524 -0.01302 -0.03575
F7 -0.01315 0.03488 -0.05707
F8 -0.07264 -0.06915 -0.00660
F9 -0.03278 -0.02339 -0.01605
F10 0.03278 -0.02338 0.01605
F11 -0.00974 -0.03468 -0.05798
F12 0.00974 -0.03469 0.05798
F13 0.01495 0.16663 0.04534
F14 -0.05852 0.02065 0.02810
F15 -0.06496 -0.04472 0.04012
F16 0.02273 -0.17034 0.05003
F17 -0.01524 -0.01302 0.03575
F18 0.01350 0.01660 -0.03802
F19 -0.01350 0.01660 0.03802
F20 -0.06187 -0.03694 0.01063
F21 0.07720 0.08404 0.00516
F22 -0.07720 0.08404 -0.00516
F23 -0.02535 0.02393 -0.00805
F24 0.02535 0.02393 0.00806
F25 0.07264 -0.06915 0.00660
F26 0.01315 0.03488 0.05707
F27 0.06496 -0.04472 -0.04012
F28 -0.02273 -0.17034 -0.05003
Pr1 -0.03271 -0.07406 -0.01089
Pr2 0.03271 -0.07406 0.01088
Tb1 -0.02222 0.08390 -0.02812
Tb2 0.02222 0.08390 0.02811
Hf1 0.06169 -0.12469 0.01623
Hf2 -0.06169 -0.12469 -0.01623
Hf3 0.06558 0.12127 0.02807
Hf4 -0.06559 0.12127 -0.02807

strain yy -1%
stress -1.0748 -2.0749 -1.1689 0.0000 0.2296 0.0000
ε∞ 2.558683 2.502465 2.557973 0.000000 -0.034897 0.000000
F1 0.02234 -0.18238 0.04311
F2 -0.05985 -0.02481 0.02427
F3 -0.06315 0.03673 0.01346
F4 0.06580 -0.03913 -0.01322
F5 -0.06579 -0.03914 0.01321
F6 -0.01788 0.01339 0.03817
F7 0.01526 -0.03578 0.05968
F8 0.07726 0.07209 0.00712
F9 0.03583 0.02273 0.01855
F10 -0.03584 0.02273 -0.01854
F11 0.01197 0.03491 0.06008
F12 -0.01197 0.03491 -0.06008
F13 -0.02234 -0.18239 -0.04311
F14 0.05985 -0.02481 -0.02427
F15 0.06541 0.05124 -0.03623
F16 -0.02732 0.18725 -0.04940
F17 0.01788 0.01339 -0.03817
F18 -0.01383 -0.01600 0.03939
F19 0.01384 -0.01600 -0.03939
F20 0.06315 0.03673 -0.01346
F21 -0.08251 -0.08790 -0.00491
F22 0.08251 -0.08790 0.00492
F23 0.02391 -0.02440 0.00758
F24 -0.02390 -0.02440 -0.00759
F25 -0.07727 0.07209 -0.00713
F26 -0.01525 -0.03579 -0.05968
F27 -0.06541 0.05124 0.03623
F28 0.02733 0.18725 0.04940
Pr1 0.03333 0.08124 0.00854
Pr2 -0.03334 0.08124 -0.00854
Tb1 0.02189 -0.09191 0.02152
Tb2 -0.02189 -0.09191 -0.02152
Hf1 -0.05332 0.13808 -0.01900
Hf2 0.05332 0.13808 0.01901
Hf3 -0.06587 -0.13532 -0.02737
Hf4 0.06587 -0.13533 0.02737

strain zz +1%
stress 1.3215 1.0943 2.1381 0.0000 -0.1708 0.0000
ε∞ 2.544265 2.493088 2.551035 0.000000 -0.035561 0.000000
F1 -0.00323 0.02678 -0.06610
F2 0.05303 0.01091 -0.05347
F3 0.04228 -0.01288 0.00293
F4 -0.04161 0.01473 0.00181
F5 0.04162 0.01473 -0.00180
F6 -0.00941 -0.00492 -0.05843
F7 0.00325 0.03166 -0.13196
F8 -0.02156 -0.01600 0.01234
F9 -0.03476 -0.05229 -0.08092
F10 0.03476 -0.05229 0.08092
F11 0.00391 -0.03250 -0.14019
F12 -0.00391 -0.03251 0.14018
F13 0.00323 0.02678 0.06610
F14 -0.05303 0.01091 0.05347
F15 -0.05985 -0.01715 0.05256
F16 0.00546 -0.02045 0.06385
F17 0.00941 -0.00492 0.05843
F18 -0.00569 0.00567 -0.06229
F19 0.00570 0.00567 0.06229
F20 -0.04229 -0.01288 -0.00293
F21 0.01797 0.01431 -0.00497
F22 -0.01797 0.01430 0.00496
F23 -0.03286 0.05092 -0.07852
F24 0.03286 0.05092 0.07851
F25 0.02156 -0.01599 -0.01234
F26 -0.00325 0.03166 0.13196
F27 0.05985 -0.01715 -0.05255
F28 -0.00546 -0.02045 -0.06385
Pr1 0.02343 -0.00288 -0.01928
Pr2 -0.02343 -0.00287 0.01928
Tb1 0.02624 0.01557 -0.02523
Tb2 -0.02624 0.01558 0.02522
Hf1 0.03026 -0.02839 -0.08954
Hf2 -0.03026 -0.02840 0.08954
Hf3 0.01585 0.01690 -0.08217
Hf4 -0.01585 0.01690 0.08217

strain zz -1%
stress -1.4200 -1.1759 -2.2727 0.0000 0.1980 0.0000
ε∞ 2.558527 2.503700 2.551627 0.000000 -0.036665 0.000000
F1 0.00091 -0.02478 0.07435
F2 -0.05925 -0.01239 0.05890
F3 -0.04109 0.01029 0.00068
F4 0.04024 -0.01205 -0.00609
F5 -0.04024 -0.01206 0.00610
F6 0.01040 0.00832 0.06528
F7 -0.00716 -0.03815 0.14399
F8 0.02016 0.01349 -0.01003
F9 0.03892 0.05442 0.08651
F10 -0.03892 0.05442 -0.08651
F11 -0.00779 0.03821 0.15228
F12 0.00779 0.03820 -0.15228
F13 -0.00091 -0.02478 -0.07436
F14 0.05924 -0.01239 -0.05890
F15 0.06393 0.01790 -0.05590
F16 -0.00037 0.01829 -0.07457
F17 -0.01040 0.00832 -0.06528
F18 0.00834 -0.00787 0.06829
F19 -0.00834 -0.00786 -0.06829
F20 0.04109 0.01030 -0.00068
F21 -0.01613 -0.01156 0.00284
F22 0.01613 -0.01157 -0.00284
F23 0.03341 -0.05414 0.08174
F24 -0.03341 -0.05413 -0.08175
F25 -0.02016 0.01349 0.01003
F26 0.00716 -0.03815 -0.14398
F27 -0.06393 0.01791 0.05590
F28 0.00037 0.01829 0.07457
Pr1 -0.02268 0.00081 0.01828
Pr2 0.02267 0.00081 -0.01828
Tb1 -0.02459 -0.01250 0.01794
Tb2 0.02459 -0.01249 -0.01794
Hf1 -0.02520 0.02974 0.09223
Hf2 0.02520 0.02974 -0.09224
Hf3 -0.01830 -0.01804 0.08998
Hf4 0.01830 -0.01803 -0.08998

strain yz +2%
stress -0.0599 -0.0562 -0.0553 1.9147 0.0073 -0.2642
ε∞ 2.551400 2.498513 2.551451 0.004324 -0.036124 0.001832
F1 -0.03317 -0.03230 0.00211
F2 0.02234 -0.02650 -0.00544
F3 -0.03282 -0.01562 0.02147
F4 0.04845 0.01663 -0.02062
F5 0.04740 -0.01215 -0.01262
F6 0.01152 -0.06030 -0.02883
F7 -0.00024 -0.11173 0.10919
F8 0.03498 -0.00123 0.00147
F9 -0.06541 -0.04166 -0.09346
F10 -0.06944 0.04093 -0.09633
F11 -0.00871 -0.10758 -0.09639
F12 -0.00513 0.11198 -0.10833
F13 -0.03406 0.03216 0.00299
F14 0.02552 0.02599 -0.00303
F15 -0.03261 0.04007 -0.00571
F16 0.03351 0.03862 0.01638
F17 0.00876 0.06788 -0.03885
F18 -0.01723 -0.07183 0.04242
F19 -0.02197 0.06518 0.03281
F20 -0.03297 0.01025 0.01286
F21 -0.02473 -0.01297 -0.00179
F22 -0.02240 0.01082 0.00278
F23 0.06082 -0.02752 0.09273
F24 0.06142 0.02660 0.09286
F25 0.03276 0.00202 -0.00377
F26 0.00384 0.10601 0.09616
F27 -0.03409 -0.03591 -0.01128
F28 0.03183 -0.03787 0.01732
Pr1 0.00831 -0.09945 0.01937
Pr2 0.00577 0.10960 0.00534
Tb1 -0.01049 -0.15351 0.00381
Tb2 -0.01223 0.14326 -0.00632
Hf1 -0.07652 0.00172 0.01088
Hf2 -0.05723 -0.00504 0.00593
Hf3 0.06459 0.02087 -0.02457
Hf4 0.08963 -0.01745 -0.03152

strain yz -2%
stress -0.0599 -0.0563 -0.0553 -1.9148 0.0073 0.2642
ε∞ 2.551439 2.498522 2.551465 -0.003559 -0.036102 -0.000943
F1 0.03406 0.03216 -0.00299
F2 -0.02552 0.02599 0.00303
F3 0.03297 0.01025 -0.01286
F4 -0.04740 -0.01215 0.01262
F5 -0.04845 0.01663 0.02062
F6 -0.00876 0.06788 0.03885
F7 -0.00384 0.10600 -0.09615
F8 -0.03276 0.00202 0.00377
F9 0.06944 0.04094 0.09633
F10 0.06541 -0.04167 0.09346
F11 0.00513 0.11198 0.10833
F12 0.00871 -0.10758 0.09639
F13 0.03316 -0.03230 -0.00211
F14 -0.02234 -0.02650 0.00544
F15 0.03408 -0.03591 0.01128
F16 -0.03183 -0.03787 -0.01731
F17 -0.01152 -0.06030 0.02883
F18 0.02198 0.06518 -0.03280
F19 0.01724 -0.07183 -0.04243
F20 0.03282 -0.01561 -0.02146
F21 0.02241 0.01083 -0.00278
F22 0.02474 -0.01298 0.00178
F23 -0.06143 0.02660 -0.09286
F24 -0.06083 -0.02752 -0.09274
F25 -0.03498 -0.00123 -0.00148
F26 0.00023 -0.11173 -0.10919
F27 0.03261 0.04007 0.00571
F28 -0.03350 0.03862 -0.01638
Pr1 -0.00577 0.10960 -0.00534
Pr2 -0.00832 -0.09945 -0.01936
Tb1 0.01223 0.14325 0.00633
Tb2 0.01049 -0.15351 -0.00382
Hf1 0.05723 -0.00503 -0.00593
Hf2 0.07652 0.00172 -0.01088
Hf3 -0.08963 -0.01745 0.03151
Hf4 -0.06459 0.02087 0.02457

strain xz +2%
stress 0.6427 -0.5040 -0.4418 0.0000 2.4283 0.0000
ε∞ 2.551787 2.495753 2.552329 0.000000 -0.031726 0.000000
F1 -0.03143 -0.05937 0.01819
F2 -0.07249 -0.00120 0.09303
F3 0.12924 -0.03486 0.04816
F4 -0.12503 0.04905 -0.04541
F5 0.12504 0.04906 0.04541
F6 -0.02610 0.01015 -0.02598
F7 -0.02893 -0.02093 0.06952
F8 0.06372 0.04150 -0.02524
F9 -0.09565 -0.07949 -0.09688
F10 0.09565 -0.07949 0.09687
F11 -0.03162 0.02092 0.07669
F12 0.03162 0.02092 -0.07669
F13 0.03143 -0.05937 -0.01819
F14 0.07248 -0.00120 -0.09303
F15 0.08142 -0.00104 -0.09389
F16 0.03674 0.06238 -0.01851
F17 0.02610 0.01015 0.02599
F18 -0.02441 -0.01894 -0.03036
F19 0.02442 -0.01895 0.03035
F20 -0.12925 -0.03486 -0.04816
F21 -0.06444 -0.03530 0.02116
F22 0.06444 -0.03530 -0.02115
F23 -0.09243 0.07161 -0.09221
F24 0.09243 0.07161 0.09222
F25 -0.06373 0.04150 0.02524
F26 0.02893 -0.02094 -0.06952
F27 -0.08142 -0.00104 0.09390
F28 -0.03673 0.06238 0.01851
Pr1 -0.09470 -0.02373 0.01420
Pr2 0.09470 -0.02372 -0.01420
Tb1 -0.09770 0.01671 0.00839
Tb2 0.09769 0.01672 -0.00839
Hf1 -0.07008 -0.02512 0.06722
Hf2 0.07008 -0.02512 -0.06722
Hf3 -0.05252 0.02767 0.04551
Hf4 0.05252 0.02767 -0.04551

strain xz -2%
stress -0.8232 0.3822 0.2954 0.0000 -2.4330 0.0000
ε∞ 2.551366 2.501155 2.550592 0.000000 -0.040378 0.000000
F1 0.03350 0.06068 -0.01445
F2 0.05531 0.00240 -0.08064
F3 -0.13501 0.03808 -0.04656
F4 0.13061 -0.05354 0.04542
F5 -0.13060 -0.05354 -0.04542
F6 0.02192 -0.01197 0.02365
F7 0.03093 0.02022 -0.06362
F8 -0.06273 -0.03793 0.02560
F9 0.10750 0.09157 0.10903
F10 -0.10750 0.09157 -0.10903
F11 0.03272 -0.02006 -0.06944
F12 -0.03273 -0.02007 0.06944
F13 -0.03350 0.06068 0.01445
F14 -0.05531 0.00240 0.08064
F15 -0.06574 -0.00115 0.08277
F16 -0.03502 -0.06381 0.01369
F17 -0.02192 -0.01197 -0.02365
F18 0.02193 0.02211 0.02678
F19 -0.02193 0.02211 -0.02678
F20 0.13500 0.03807 0.04656
F21 0.06443 0.03295 -0.02495
F22 -0.06442 0.03294 0.02494
F23 0.09926 -0.08428 0.10295
F24 -0.09926 -0.08428 -0.10295
F25 0.06273 -0.03793 -0.02561
F26 -0.03093 0.02023 0.06362
F27 0.06573 -0.00115 -0.08277
F28 0.03503 -0.06381 -0.01369
Pr1 0.07968 0.01942 -0.01290
Pr2 -0.07968 0.01942 0.01291
Tb1 0.08211 -0.01159 -0.01290
Tb2 -0.08211 -0.01159 0.01290
Hf1 0.09938 0.01878 -0.06330
Hf2 -0.09937 0.01878 0.06330
Hf3 0.07261 -0.02188 -0.03450
Hf4 -0.07261 -0.02188 0.03451

strain xy +2%
stress -0.0642 -0.0517 -0.0546 -0.2644 0.0003 1.7601
ε∞ 2.551433 2.498451 2.551334 0.001944 -0.036132 0.004219
F1 0.07463 -0.07605 -0.02862
F2 0.02021 0.06253 0.01740
F3 -0.10897 0.11966 -0.00608
F4 0.10423 -0.12563 0.01723
F5 0.09175 0.11764 0.01329
F6 -0.03083 0.01353 0.01984
F7 -0.02355 -0.02778 -0.02667
F8 -0.09069 -0.12882 0.02062
F9 -0.11784 -0.04035 -0.06962
F10 -0.12317 0.03990 -0.07339
F11 0.01736 -0.02098 0.02237
F12 0.01361 0.01755 0.02318
F13 0.06352 0.06240 -0.02881
F14 0.02245 -0.06180 0.01755
F15 -0.02450 -0.06541 -0.02146
F16 -0.06570 0.09032 0.03212
F17 -0.02885 -0.01838 0.01922
F18 0.03418 0.01028 -0.03027
F19 0.03387 -0.00421 -0.03025
F20 -0.09600 -0.11351 -0.00379
F21 0.10123 0.13982 -0.00705
F22 0.11537 -0.15318 -0.01290
F23 0.11183 -0.02303 0.06521
F24 0.11179 0.02255 0.06494
F25 -0.10259 0.14017 0.02655
F26 -0.02803 0.03066 -0.02558
F27 -0.02472 0.06332 -0.02309
F28 -0.05799 -0.07706 0.03382
Pr1 0.05124 -0.02659 -0.07797
Pr2 0.05235 0.03307 -0.09668
Tb1 -0.04463 -0.01035 0.09274
Tb2 -0.04262 0.00755 0.07934
Hf1 -0.01601 0.22466 -0.03000
Hf2 -0.00063 -0.21107 -0.02990
Hf3 -0.01086 0.20862 0.03066
Hf4 0.01855 -0.22001 0.02606

strain xy -2%
stress -0.0643 -0.0517 -0.0545 0.2644 0.0003 -1.7601
ε∞ 2.551464 2.498454 2.551366 -0.001175 -0.036098 -0.003328
F1 -0.06353 0.06240 0.02881
F2 -0.02245 -0.06180 -0.01754
F3 0.09601 -0.11351 0.00379
F4 -0.09175 0.11764 -0.01328
F5 -0.10423 -0.12563 -0.01724
F6 0.02885 -0.01839 -0.01922
F7 0.02803 0.03066 0.02558
F8 0.10259 0.14017 -0.02655
F9 0.12317 0.03990 0.07339
F10 0.11784 -0.04035 0.06962
F11 -0.01362 0.01755 -0.02318
F12 -0.01737 -0.02099 -0.02236
F13 -0.07462 -0.07605 0.02862
F14 -0.02020 0.06253 -0.01740
F15 0.02472 0.06332 0.02308
F16 0.05800 -0.07706 -0.03381
F17 0.03083 0.01353 -0.01984
F18 -0.03387 -0.00420 0.03024
F19 -0.03419 0.01028 0.03027
F20 0.10897 0.11966 0.00608
F21 -0.11537 -0.15318 0.01290
F22 -0.10123 0.13981 0.00705
F23 -0.11179 0.02255 -0.06494
F24 -0.11183 -0.02303 -0.06520
F25 0.09070 -0.12882 -0.02063
F26 0.02356 -0.02778 0.02667
F27 0.02450 -0.06542 0.02146
F28 0.06570 0.09032 -0.03211
Pr1 -0.05235 0.03307 0.09669
Pr2 -0.05124 -0.02658 0.07797
Tb1 0.04262 0.00755 -0.07934
Tb2 0.04463 -0.01035 -0.09274
Hf1 0.00063 -0.21107 0.02989
Hf2 0.01602 0.22466 0.03000
Hf3 -0.01855 -0.22001 -0.02606
Hf4 0.01086 0.20863 -0.03065
```

For the strain xx, ε∞ xx has the slope (2.550868 − 2.551887)/0.02 = -0.0509. The slope of the inverse is −ε∞⁻¹ (slope) ε∞⁻¹. Here and for the indices, ε∞ is the unstrained one of the permittivity's run, from a mesh of 4×2×2, whose xx, yy, zz, yz, xz and xy are 2.5513, 2.4983, 2.5512, 0.0000, -0.0361, 0.0000. With the light's pairs xx, yy, zz, yz, xz and xy as rows and the strains as columns, and averaged over the symmetry, p with the atoms held is:

```
 0.008   0.113   0.109   0.000  -0.003   0.000
 0.089   0.065   0.085   0.000   0.022   0.000
 0.110   0.103   0.004   0.000  -0.008   0.000
 0.000   0.000   0.000  -0.031   0.000  -0.013
-0.002   0.022  -0.007   0.000  -0.033   0.000
 0.000   0.000   0.000  -0.011   0.000  -0.030
```

The strain's forces shift the atoms by the inverse of the force constants times those forces, and the Raman tensors turn the shifts into a further change of ε∞, 4π/V times their product. That adds:

```
 0.103   0.114   0.124   0.000  -0.015   0.000
 0.091   0.144   0.119   0.000  -0.045   0.000
 0.086   0.102   0.077   0.000   0.012   0.000
 0.000   0.000   0.000   0.006   0.000  -0.005
 0.001  -0.010  -0.006   0.000   0.026   0.000
 0.000   0.000   0.000  -0.021   0.000   0.007
```

So the whole tensor is:

```
 0.110   0.227   0.233   0.000  -0.018   0.000
 0.180   0.209   0.204   0.000  -0.023   0.000
 0.197   0.205   0.081   0.000   0.004   0.000
 0.000   0.000   0.000  -0.025   0.000  -0.018
 0.000   0.011  -0.013   0.000  -0.007   0.000
 0.000   0.000   0.000  -0.032   0.000  -0.023
```

The strain yy was repeated from a mesh of 6×3×3, which returned these values of ε∞ for its two senses:

```
2.544522 2.494968 2.545023 0.000000 -0.036941 0.000000
2.559197 2.503172 2.558355 0.000000 -0.034504 0.000000
```

Its largest entry is p₁₃ = 0.233. The entries with the atoms held miss the crystal's symmetry by up to 0.0002, the tests of the frequencies move the ions' part by up to 0.0005, and the Raman tensors' error by up to 0.0045. That repeat moves its column by up to 0.0004. In quadrature, and rounded up, that is ±0.005. The cutoff and the size of the strains weren't tested.

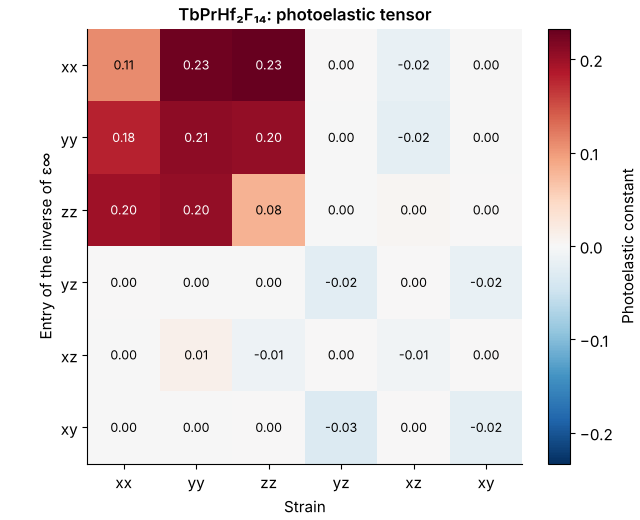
The photoelastic constants of polymorph S42 of TbPrHf2F14, with the atoms free: the change of each entry of the inverse of ε∞ for each strain.

The same stresses and forces give the elastic constants in GPa, with the atoms free:

```
141.6   47.2   69.4    0.0   25.4    0.0
 47.2   49.4   40.6    0.0    9.0    0.0
 69.4   40.6  112.3    0.0  -10.0    0.0
  0.0    0.0    0.0   53.8    0.0  -23.4
 25.4    9.0  -10.0    0.0   64.3    0.0
  0.0    0.0    0.0  -23.4    0.0   37.4
```

Their inverse gives the strains for a pressure of 1 GPa as -0.0446, -1.9038, -0.1512, 0.0000, 0.2605, 0.0000%. Through p, ε∞ then changes by 0.03103, 0.02766 and 0.02662 along x, y and z, and over 2n that is 0.00971, 0.00875 and 0.00833 in the index for each GPa.

Sound bends light in proportion to n⁶p²/ρv³. The density ρ is 6691 kg/m³, and the speed v of a compression along each axis, taken as √(C/ρ) with that axis's own constant, is 4601, 2718 and 4097 m/s. With the light's polarisation as rows and the sound's direction as columns, the figures in 10⁻¹⁵ s³/kg are:

```
0.31  6.38  1.96
0.77  5.08  1.42
0.99  5.17  0.24
```

That leaves out the coupling to shear waves along an axis of low symmetry.

The error bars are numerical, and rounded up. They leave out the functional's own error, which is usually the larger, and all effects of temperature.

```
Our DFT code, r²SCAN+rVV10, the stress and forces of a strained cell: 36 atoms (C2 at rest), 6×3×3 k-points, 500 eV, 19 s (median of 12 runs) on one NVIDIA H100 GPU
Our DFT code, r²SCAN, ε∞ of a strained cell: 36 atoms (C2 at rest), 4×2×2 k-points, 500 eV, 43 s (median of 12 runs) on one NVIDIA H100 GPU
Our DFT code, r²SCAN, ε∞ of a strained cell, from a finer mesh: 36 atoms (C2 at rest), 6×3×3 k-points, 500 eV, 106 s (median of 2 runs) on one NVIDIA H100 GPU
```
